# The statistical mechanics of Be2VBr8

The nominal charges in Be2VBr8 are Be +2, V +4 and Br -1. This works out the orderings within each of its polymorphs, which polymorph is lowest at each temperature, and whether it would split into other compounds. These energies come from a learned interatomic potential, not from DFT, and are for static structures at zero pressure. Heights are in meV per atom above the lowest state that the search found. A structure is given by its space group, its conventional cell in Å and degrees, and one atom of each site, with its Wyckoff position and fractional coordinates. Wave vectors and meshes refer to the primitive cell that was calculated, which isn't always the one printed. An atom's neighbours are those within 1.2 times the distance of its nearest, with each distance scaled by the two atoms' covalent radii, and any within the sum of those radii.

## Exchanges

The energy in eV to exchange two atoms and relax, from the cheapest to the dearest exchange tried:
In S1, in a cell of 44 atoms: Be with V, 2.09 to 2.55.
In S2, in a cell of 44 atoms: Be with V, 1.44 to 3.24.
In S3, in a cell of 44 atoms: Be with V, 1.57 to 3.24.
In S4, in a cell of 44 atoms: Be with V, 1.78 to 2.56.
In S5, in a cell of 44 atoms: Be with V, 1.55 to 2.56.
In S6, in a cell of 44 atoms: Be with V, 1.72 to 3.14.
In S7, in a cell of 44 atoms: Be with V, 1.44 to 3.12.
In S8, in a cell of 44 atoms: Be with V, 1.73 to 2.52.
In S9, in a cell of 44 atoms: Be with V, 1.88 to 2.56.
In S10, in a cell of 44 atoms: Be with V, 1.72 to 3.10.
In S11, in a cell of 44 atoms: Be with V, 1.86 to 2.55.
In S12, in a cell of 44 atoms: Be with V, 1.85 to 2.55.

## Competing phases

34 phases of these elements were relaxed in the same potential. They are known or predicted structures, some with an element swapped. The lowest mixture of them with the composition Be2VBr8, by shares of the atoms, with formation energies in eV per atom:
0.3636 of VBr3 (R-3), -1.0751
0.5455 of BeBr2 (Ibam), -1.2128
0.0909 of Br2 (Cmce), 0.0000
The mixture's formation energy is -1.0525 and that of the lowest state of Be2VBr8 is -1.0362 eV per atom, so the crystal lies 16.2 meV/atom above the mixture at 0 K, without zero-point energy. At 0 K in this potential, Be2VBr8 is unstable against decomposition into VBr3, BeBr2 and Br2. A competing phase that the list lacks would raise that height.

Other phases, with the space group that each started in, its formation energy in eV per atom and its height in meV per atom above that mixture's plane:
VBr3 (P63/mcm) -1.051, +24
BeBr2 (I-43m) -1.186, +27
VBr4 (P2/m) -0.817, +43
VBr4 (P-1) -0.816, +44
BeBr2 (P3221) -1.166, +46
Br2 (Fddd) 0.056, +56
VBr4 (P2/c) -0.796, +64
VBr5 (P-1) -0.642, +74
VBr5 (C2/m) -0.640, +77
V3Br8 (R-3m) -1.096, +77
Br2 (Immm) 0.234, +234
VBr2 (P-3m1) -1.188, +246
VBr2 (R-3m) -1.187, +247
VBr2 (Fd-3m) -1.187, +247
Br2 (Pm-3m) 0.758, +758
Be17V2 (R-3m) -0.114, +3594
Be12V (I4/mmm) -0.092, +3597
Be3V (R-3m) -0.180, +3624
Be (P63/mmc) 0.000, +3638
Be2V (Fd-3m) -0.211, +3648
Be2V (P63/mmc) -0.208, +3651
Be5V (P6/mmm) -0.094, +3654
Be (P42/mnm) 0.054, +3692
Be3V (Pm-3m) -0.109, +3695
Be (Im-3m) 0.099, +3737
Be2V3 (P4/mbm) -0.048, +3987
BeV2 (I4/mcm) -0.039, +4041
BeV8 (I4/mmm) 0.021, +4247
V (Im-3m) 0.000, +4300
V (Fm-3m) 0.234, +4535
V (P63/mmc) 0.262, +4563

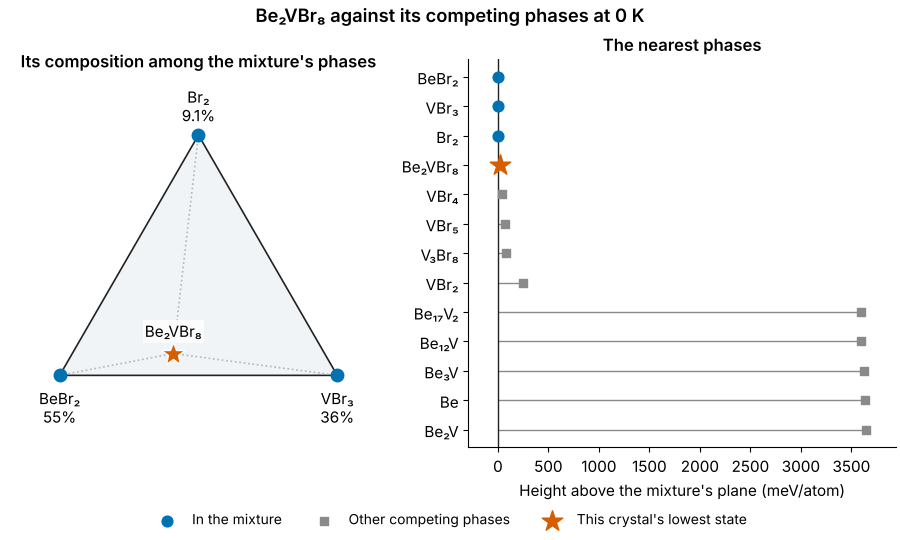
At 0 K the lowest state of Be2VBr8 lies 16.2 meV/atom above the lowest mixture of the competing phases that were tried, which by shares of the atoms is 55% BeBr2, 36% VBr3 and 9.1% Br2. On the right, the lowest form of each nearby phase is set against a plane through the mixture's energies.

## The polymorphs against temperature

A polymorph is one ordered structure, or one framework with all its orderings, and states of nearly the same structure count as one. Its free energy is its static energy, with the free energy of its own orderings if it has any, plus harmonic vibrations, which for a framework are interpolated between those of up to three orderings. The symmetry copies of a framework's lowest ordering don't count as entropy in it. Polymorphs don't mix: at each temperature the crystal takes the one of lowest free energy. The harmonic estimate flatters floppy frameworks, above all when hot, and knows nothing of melting. Orderings are worked out for only a few frameworks at most, so any other polymorph has no entropy of mixing, and its free energy is an upper bound.

The polymorphs in order of free energy at 300 K, with the space group (at a tolerance of its own, so it can differ from the other tables') and the volume in Å³/atom of the lowest state, and the energy in meV per atom above the products: static, and then the free energy at 100, 300, 600 and 900 K:
S69, C2, 28.88: +20.1; +18.1, +13.9, +32.5, +123.0 (soft modes, so its free energy is rough)
S62, P-1, 28.87: +19.9; +18.1, +14.0, +32.8, +123.6 (soft modes, so its free energy is rough)
S57, Ccce, 28.89: +19.7; +17.9, +14.1, +33.4, +124.6 (soft modes, so its free energy is rough)
S63, P1, 28.85: +19.9; +18.1, +14.2, +33.3, +124.3 (soft modes, so its free energy is rough)
S58, C2, 28.88: +19.8; +18.0, +14.2, +33.5, +124.6 (soft modes, so its free energy is rough)
S65, P21212, 28.85: +20.0; +18.2, +14.2, +33.3, +124.2 (soft modes, so its free energy is rough)
S71, C2, 28.88: +20.2; +18.3, +14.3, +33.2, +123.9 (soft modes, so its free energy is rough)
S77, P2/c, 28.85: +20.3; +18.5, +14.6, +33.8, +124.8 (soft modes, so its free energy is rough)
S61, P2, 28.89: +19.9; +18.3, +14.8, +34.4, +126.0 (soft modes, so its free energy is rough)
S68, P1, 28.88: +20.1; +18.4, +14.8, +34.2, +125.6 (soft modes, so its free energy is rough)
S66, P2, 28.89: +20.0; +18.4, +14.8, +34.4, +125.9 (soft modes, so its free energy is rough)
S73, P2, 28.87: +20.2; +18.6, +14.9, +34.3, +125.6 (soft modes, so its free energy is rough)
S79, P222, 28.94: +20.4; +18.7, +14.9, +34.2, +125.4 (soft modes, so its free energy is rough)
S98, Cc, 28.99: +21.8; +19.6, +14.9, +32.9, +122.7 (soft modes, so its free energy is rough)
S154, I-4, 29.09: +23.6; +20.8, +15.0, +31.2, +119.2 (soft modes, so its free energy is rough)
S121, P-1, 29.05: +22.7; +20.4, +15.6, +33.2, +122.8 (soft modes, so its free energy is rough)
S38, C2/m, 29.81: +18.2; +17.0, +16.4, +39.9, +135.2 (soft modes, so its free energy is rough)
S199, C2, 29.99: +27.3; +24.6, +18.9, +35.4, +123.7 (soft modes, so its free energy is rough)
S244, C2, 30.53: +30.9; +27.8, +21.1, +36.1, +123.0 (soft modes, so its free energy is rough)
S1, P-1, 26.19: +16.2; +17.8, +21.2, +51.3, +153.2
S245, P1, 30.56: +30.9; +27.8, +21.3, +36.5, +123.6 (soft modes, so its free energy is rough)
S4, P-1, 26.27: +16.8; +18.2, +21.4, +51.1, +152.7
S2, P-1, 26.24: +16.5; +18.1, +21.5, +51.4, +153.2
S5, P1, 26.28: +16.9; +18.3, +21.6, +51.4, +153.0
S3, P1, 26.24: +16.7; +18.3, +21.8, +51.8, +153.7
S265, P-1, 30.59: +32.5; +29.0, +21.8, +36.0, +122.1 (soft modes, so its free energy is rough)
S6, P1, 26.25: +17.0; +18.6, +22.1, +52.3, +154.3
S7, P1, 26.26: +17.1; +18.7, +22.2, +52.3, +154.2
S8, P1, 26.22: +17.2; +18.7, +22.2, +52.2, +154.1
S324, P1, 30.91: +34.3; +30.9, +23.7, +37.9, +124.1 (soft modes, so its free energy is rough)
S75, Pc, 26.69: +20.3; +21.2, +23.9, +52.5, +153.1
S358, P-1, 31.17: +36.2; +32.5, +24.8, +38.2, +123.5 (soft modes, so its free energy is rough)

Would Be2VBr8 split into other compounds? At each temperature in K, its lowest polymorph, that polymorph's free energy in meV per atom above the products', so that it splits where this is positive, and the reaction:
0 (static): S1, +16.2; Be2VBr8 → VBr3 + 2 BeBr2 + Br (as solid Br2)
100: S38, +17.0; Be2VBr8 → VBr3 + 2 BeBr2 + Br (as solid Br2)
200: S69, +15.1; Be2VBr8 → VBr3 + 2 BeBr2 + Br (as solid Br2)
300: S69, +13.9; 2 Be2VBr8 → 2 VBr3 + 4 BeBr2 + Br2 (gas)
450: S154, +19.5; 2 Be2VBr8 → 2 VBr3 + 4 BeBr2 + Br2 (gas)
600: S154, +31.2; Be2VBr8 → 2 BeBr2 + VBr4 (gas)
750: S154, +54.0; Be2VBr8 → Be2Br4 (gas) + VBr4 (gas)
900: S154, +119.2; Be2VBr8 → 2 BeBr2 (gas) + VBr4 (gas)

In this potential, at 100 and 200 K Be2VBr8 is unstable, and would split into BeBr2, Br2 and VBr3; at 300 and 450 K it is unstable, and would split into BeBr2, VBr3 and Br2 gas; at 600 K it is unstable, and would split into BeBr2 and VBr4 gas; at 750 K it is unstable, and would split into Be2Br4 gas and VBr4 gas; at 900 K it is unstable, and would split into BeBr2 gas and VBr4 gas. The products are the lowest mixture of the competing phases at each temperature, as ordered harmonic solids or ideal gases at 1 bar. There are no liquids, so a temperature at which a gas appears is rough. They form no solid solutions, which flatters a hot crystal. Nothing here says how fast it would split. Among the products at 0 K, VBr3 came from a known structure with an element swapped.

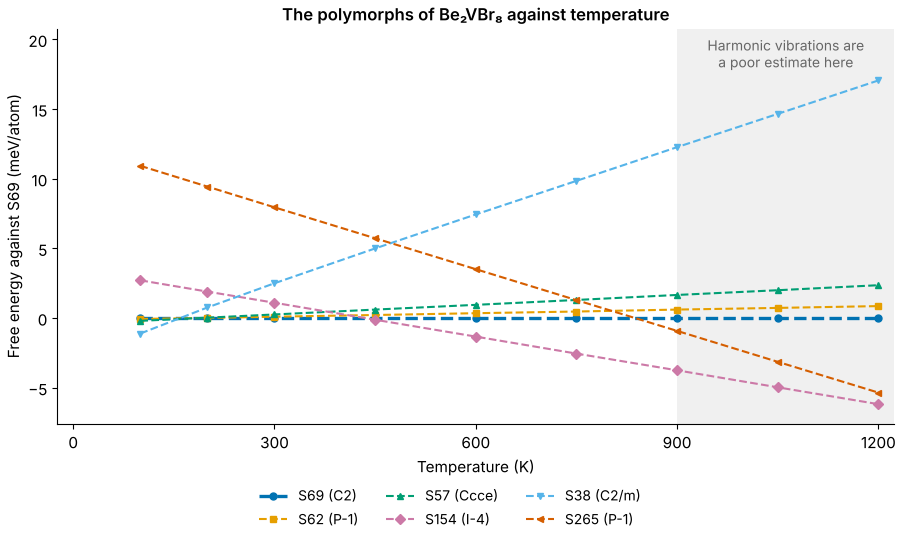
The free energies of the 6 polymorphs that come nearest to the lowest at some temperature up to 900 K, each with harmonic vibrations and any orderings of its own. The lowest is S38 at 100 K, S69 from 200 to 300 K and S154 from 450 to 900 K. The next is S62 at 300 K, 0.1 meV/atom higher, and S265 at 900 K, 2.8 meV/atom higher. Dashed lines are rough: S69, S62, S57, S154, S38 and S265 owe much to soft modes, where the harmonic estimate is poor.

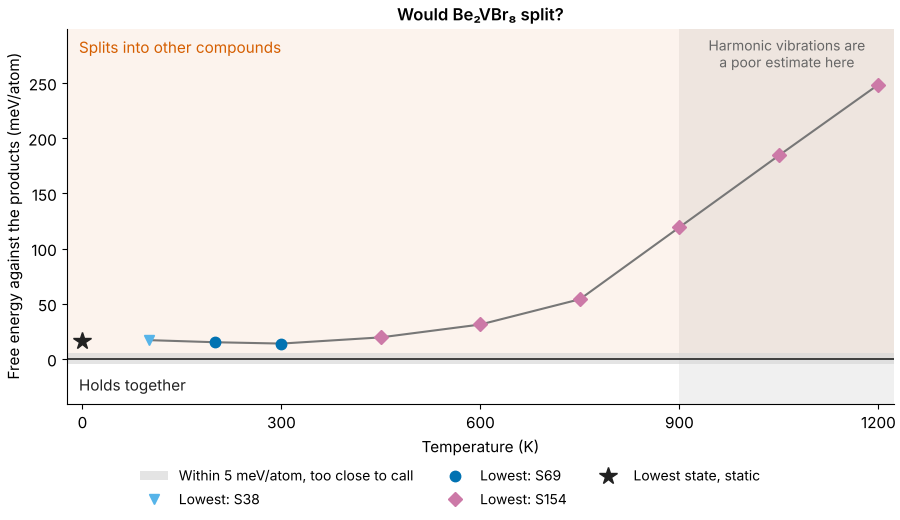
The free energy of the lowest polymorph against the lowest products at each temperature, in the learned potential with harmonic vibrations on both sides. It lies at +13.9 meV/atom at 300 K and +119.2 at 900 K. S69, S154 and S38 owe much to soft modes, where the harmonic estimate is poor. The products are BeBr2, VBr3 and Br2 gas at 300 K, and BeBr2 gas and VBr4 gas at 900 K. They form no solid solutions, and nothing is allowed to melt.
